# Growing a film: the amorphous limit and substrates: Ca5Mg4H14S2, polymorph F1

The nominal charges in Ca5Mg4H14S2 are Ca +2, Mg +2, H -1 and S -2.

Five copies of S1, of 100 atoms each, were melted in the learned potential at 2000 K, which is superheated and no melting point, and held there for 8 ps. Each liquid was relaxed as it stood, and also cooled from 1500 to 400 K at 34.4 K/ps and then relaxed.

To melt it, the crystal was expanded and heated in steps. The slowest element's mean square displacement in each step, as the median of the five, and then in each held liquid over its second half:
```
1200 K  0.51 Å²
1600 K  1.29 Å²
2000 K  5.54 Å²
in the liquids: 11.8 11.6 20.5 16.4 8.8 Å²
```

Energies in meV/atom at 0 K. Strongest Bragg peak (S1 has 0.88; above 0.5 not counted as a glass). Share of the nominal anions bonded to another one.
```
melt  quench   E - E(S1)  V/V(S1)  Bragg peak  paired anions
   1  at once      +92.7     1.14        0.28           0.00
   2  at once      +83.7     1.11        0.14           0.00
   3  at once     +113.7     1.13        0.14           0.03
   4  at once      +92.1     1.13        0.14           0.00
   5  at once      +72.2     1.11        0.14           0.00
   1  cooled       +50.4     1.05        0.23           0.00
   2  cooled       +59.1     1.11        0.14           0.00
   3  cooled       +84.1     1.09        0.14           0.03
   4  cooled       +60.1     1.07        0.16           0.00
   5  cooled       +71.3     1.10        0.15           0.00
at once: 5 glasses, lowest +72.2, mean +90.9, standard deviation 15.2
cooled: 5 glasses, lowest +50.4, mean +65.0, standard deviation 13.0
```

The samples are small and were cooled in picoseconds, so a real amorphous film would lie lower, and the limit is an upper bound. The standard deviation is between melts, and leaves out the error of the potential. Only lattices were compared, with nothing calculated of the interface or of reactions at it. Matches in large cells often arise by chance.

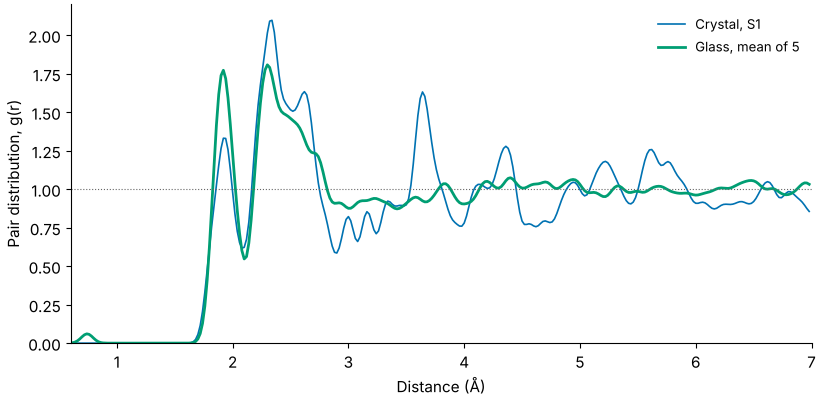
The pair distribution of all atoms in S1 and in the cooled glasses, broadened by 0.05 Å.

Each close polymorph's matches follow. Planes are indexed in the conventional cell on the first line, and a positive strain stretches the film.

```
F1: P1, a b c 7.296 9.063 9.837, angles 75.2 79.3 78.3, from DFT, at this ordering's positions with shared sites taken as one
substrate  face        film plane  cells, film:substrate  area (Å²)  film's strains (%)
Cu         (1 1 1)     (1 0 0)                      1:16       87.8  +2.61 -0.68
substrates that match: 1 of 29
```

```
F3: P1, a b c 7.321 8.899 9.748, angles 79.5 78.1 77.8, from DFT, at this ordering's positions with shared sites taken as one
substrate  face        film plane  cells, film:substrate  area (Å²)  film's strains (%)
Al2O3      (0 1 -1 2)  (1 1 0)                       1:4       97.2  -0.11 -2.67
substrates that match: 1 of 29
```

```
S152: P1, a b c 3.721 7.403 24.974, angles 85.5 89.5 90.0, from DFT
substrate  face        film plane  cells, film:substrate  area (Å²)  film's strains (%)
LaAlO3     (0 1 -1 2)  (0 0 1)                       2:2       57.2  +2.15 +1.59
CaF2       (1 1 1)     (0 1 -1)                      1:8      101.5  +2.92 -0.39
substrates that match: 2 of 29
```

Those substrates' conventional cells, in Å, as relaxed in r²SCAN+rVV10:
```
Cu       Fm-3m     3.561 3.561 3.561
Al2O3    R-3c      4.750 4.750 12.962
LaAlO3   R-3c      5.351 5.351 13.075
CaF2     Fm-3m     5.413 5.413 5.413
```
